# Charges and bonding: Zn4HI7, polymorph S24

The nominal charges in Zn4HI7 are Zn +2, H -1 and I -1.

It is one ordered structure, in space group C2/c.

Bader's analysis divides space at the surfaces across which the electron density has no gradient, so that each nucleus has a basin. The basins were found in the density of all electrons, rebuilt from the projector-augmented waves, with the weights of Yu and Trinkle in critic2. The smooth valence density was then added up in them, since a grid can't resolve the cusps at the nuclei.

The cell has 24 atoms, and these vectors in Å, which fix the axes x, y and z and all fractional coordinates: a₁ = (8.2423, -0.0001, -0.0135); a₂ = (-1.8825, 8.0240, -0.0139); a₃ = (-0.3086, -0.3951, 13.0033). The density is that of r²SCAN+rVV10 in VASP at 600 eV, on a 3×3×2 mesh of k-points, and is tabulated on a grid of 144×144×240 points.

```
       N       E                     dE             d eps       ncg     rms          rms(c)
DAV:   1    -0.429269037741E+03   -0.42927E+03   -0.62602E+00  3780   0.272E+01    0.469E+00
DAV:   2    -0.429123864229E+03    0.14517E+00   -0.11332E+00  3465   0.255E+01    0.305E+00
DAV:   3    -0.429141557034E+03   -0.17693E-01   -0.20251E-01  3630   0.107E+01    0.117E+00
DAV:   4    -0.429138209294E+03    0.33477E-02   -0.39392E-02  3450   0.903E+00    0.148E-01
DAV:   5    -0.429139253071E+03   -0.10438E-02   -0.13040E-02  3780   0.176E+00    0.164E-01
DAV:   6    -0.429139463168E+03   -0.21010E-03   -0.24385E-03  3525   0.566E-01    0.172E-01
DAV:   7    -0.429139426213E+03    0.36955E-04   -0.30612E-04  3225   0.951E-01    0.117E-01
DAV:   8    -0.429139472464E+03   -0.46251E-04   -0.10741E-03  3615   0.127E+00    0.982E-02
DAV:   9    -0.429139398414E+03    0.74050E-04   -0.55696E-04  3465   0.854E-01    0.585E-02
DAV:  10    -0.429139406081E+03   -0.76672E-05   -0.52316E-05  2550   0.133E-01    0.503E-02
DAV:  11    -0.429139422214E+03   -0.16133E-04   -0.18227E-05  2250   0.199E-01    0.542E-02
DAV:  12    -0.429139406143E+03    0.16071E-04   -0.15454E-04  2745   0.501E-01    0.161E-02
DAV:  13    -0.429139414453E+03   -0.83099E-05   -0.42524E-05  2655   0.105E-01    0.116E-02
DAV:  14    -0.429139418320E+03   -0.38670E-05   -0.88914E-06  1650   0.425E-02
   1 F= -.42913942E+03 E0= -.42913942E+03  d E =-.416992E-20
```

This is critic2's table, with the atoms in order of atomic number. Volumes are in bohr³, each of 0.14818 Å³. The last column has the valence electrons in each basin, and the columns cp, ncp and mult, which label the sites, aren't used. Nor are Pop and Lap, the sums of the whole density and its Laplacian, which the cusps spoil.

```
* Integrated atomic properties
# Integrable properties 1 to 4
# Id   cp   ncp   Name  Z   mult     Volume            Pop             Lap          electrons
  1    1    1      H    1   --   8.53622459E+01  1.39225125E+00 -1.27794683E-02  1.39090904E+00
  2    2    1      H    1   --   8.53622459E+01  1.39225125E+00 -1.27794683E-02  1.39090904E+00
  3    3    2      Zn   30  --   1.11502637E+02  2.84185397E+01  2.66338078E-01  1.11903838E+01
  4    4    3      Zn   30  --   1.11504286E+02  2.83887224E+01  2.64440608E-01  1.11903789E+01
  5    5    4      Zn   30  --   1.04728826E+02  2.84487196E+01  3.37857319E-01  1.12092326E+01
  6    6    5      Zn   30  --   1.04744951E+02  2.86543837E+01  3.35448925E-01  1.12092130E+01
  7    7    4      Zn   30  --   1.04728826E+02  2.84487196E+01  3.37857320E-01  1.12092326E+01
  8    8    3      Zn   30  --   1.11504286E+02  2.83887224E+01  2.64440607E-01  1.11903789E+01
  9    9    5      Zn   30  --   1.04744951E+02  2.86543837E+01  3.35448925E-01  1.12092130E+01
  10   10   2      Zn   30  --   1.11502637E+02  2.84185397E+01  2.66338078E-01  1.11903838E+01
  11   11   6      I    53  --   3.29833091E+02  5.56169458E+01  2.38712486E-01  7.40124068E+00
  12   12   7      I    53  --   3.53518908E+02  5.17521899E+01 -9.75668602E-01  7.40559582E+00
  13   13   8      I    53  --   3.37805775E+02  5.60237965E+01  4.29210196E+00  7.39598667E+00
  14   14   9      I    53  --   3.29804996E+02  5.57543435E+01  2.07041744E-01  7.40117426E+00
  15   15   10     I    53  --   3.39589252E+02  5.17259475E+01 -1.95215131E+00  7.40026077E+00
  16   16   11     I    53  --   3.53476555E+02  5.17685794E+01 -9.73863637E-01  7.40552882E+00
  17   17   9      I    53  --   3.29804996E+02  5.57543435E+01  2.07041744E-01  7.40117426E+00
  18   18   12     I    53  --   3.39562543E+02  5.17655548E+01 -2.02747810E+00  7.40009405E+00
  19   19   6      I    53  --   3.29833091E+02  5.56169458E+01  2.38712486E-01  7.40124068E+00
  20   20   7      I    53  --   3.53518908E+02  5.17521899E+01 -9.75668602E-01  7.40559582E+00
  21   21   10     I    53  --   3.39589252E+02  5.17259475E+01 -1.95215131E+00  7.40026077E+00
  22   22   12     I    53  --   3.39562543E+02  5.17655548E+01 -2.02747810E+00  7.40009405E+00
  23   23   8      I    53  --   3.37805775E+02  5.60237965E+01  4.29210196E+00  7.39598667E+00
  24   24   11     I    53  --   3.53476555E+02  5.17685794E+01 -9.73863637E-01  7.40552882E+00
------------------------------------------------------------------------------------------------
  Sum                            5.80286813E+03  9.79419948E+02  1.48383528E-11  1.95999997E+02
```

critic2 took 11.2 s, reading the grids included, with 16 threads (Intel(R) Xeon(R) Processor).

The basins hold 196.000 of the cell's 196 valence electrons, and fill 859.90 of its 859.90 Å³. An atom's charge is the valence count that the calculation gives it, less the electrons N in its basin. Its radius is that of a sphere of the basin's volume.

| Site | Atoms | Fractional position | Valence | N | Charge (e) | Volume (Å³) | Radius (Å) |
| --- | --- | --- | --- | --- | --- | --- | --- |
| Zn1 | 4 | 0.773 0.421 0.346 | 12 | 11.190 | +0.810 | 16.52 | 1.58 |
| Zn2 | 4 | 0.253 0.061 0.655 | 12 | 11.209 | +0.791 | 15.52 | 1.55 |
| H | 2 | 0.634 0.366 0.250 | 1 | 1.391 | -0.391 | 12.65 | 1.45 |
| I1 | 4 | 0.250 0.818 0.521 | 7 | 7.401 | -0.401 | 48.87 | 2.27 |
| I2 | 4 | 0.331 0.298 0.048 | 7 | 7.406 | -0.406 | 52.38 | 2.32 |
| I3 | 2 | 0.974 0.027 0.750 | 7 | 7.396 | -0.396 | 50.06 | 2.29 |
| I4 | 4 | 0.921 0.496 0.717 | 7 | 7.400 | -0.400 | 50.32 | 2.29 |

For an error bar the charges were found again in r²SCAN with lighter settings: 500 eV, a 1×1×1 mesh, a grid of 120×120×180 points and no rVV10.

```
* Integrated atomic properties
# Integrable properties 1 to 4
# Id   cp   ncp   Name  Z   mult     Volume            Pop             Lap          electrons
  1    1    1      H    1   --   8.50975757E+01  1.38064578E+00 -1.56491185E-01  1.37925021E+00
  2    2    1      H    1   --   8.50975757E+01  1.38064578E+00 -1.56491185E-01  1.37925021E+00
  3    3    2      Zn   30  --   1.11094329E+02  2.78844690E+01  1.08637875E+00  1.11779968E+01
  4    4    3      Zn   30  --   1.11092947E+02  2.79060799E+01  1.12243331E+00  1.11779529E+01
  5    5    4      Zn   30  --   1.02961463E+02  2.87679753E+01  5.43240793E-01  1.11705365E+01
  6    6    5      Zn   30  --   1.02984448E+02  2.97734027E+01  5.95573682E-01  1.11705562E+01
  7    7    4      Zn   30  --   1.02961463E+02  2.87679753E+01  5.43240793E-01  1.11705365E+01
  8    8    3      Zn   30  --   1.11092947E+02  2.79060799E+01  1.12243331E+00  1.11779529E+01
  9    9    5      Zn   30  --   1.02984448E+02  2.97734027E+01  5.95573682E-01  1.11705562E+01
  10   10   2      Zn   30  --   1.11094329E+02  2.78844690E+01  1.08637875E+00  1.11779968E+01
  11   11   6      I    53  --   3.30321167E+02  6.24379798E+01 -2.06686263E+00  7.42442679E+00
  12   12   7      I    53  --   3.55072691E+02  5.11530991E+01  7.99225051E-01  7.42751154E+00
  13   13   8      I    53  --   3.38087761E+02  5.41131769E+01  1.18885025E-01  7.40826512E+00
  14   14   9      I    53  --   3.30293345E+02  6.28524714E+01 -2.10902188E+00  7.42435208E+00
  15   15   10     I    53  --   3.39714071E+02  5.16781719E+01 -1.73599758E-01  7.40595503E+00
  16   16   11     I    53  --   3.55029230E+02  5.12012852E+01  7.51753109E-01  7.42740914E+00
  17   17   9      I    53  --   3.30293345E+02  6.28524714E+01 -2.10902188E+00  7.42435208E+00
  18   18   12     I    53  --   3.39685038E+02  5.17225859E+01 -5.11514259E-01  7.40578391E+00
  19   19   6      I    53  --   3.30321167E+02  6.24379798E+01 -2.06686263E+00  7.42442679E+00
  20   20   7      I    53  --   3.55072691E+02  5.11530991E+01  7.99225051E-01  7.42751154E+00
  21   21   10     I    53  --   3.39714071E+02  5.16781719E+01 -1.73599757E-01  7.40595503E+00
  22   22   12     I    53  --   3.39685038E+02  5.17225859E+01 -5.11514258E-01  7.40578391E+00
  23   23   8      I    53  --   3.38087761E+02  5.41131769E+01  1.18885025E-01  7.40826512E+00
  24   24   11     I    53  --   3.55029230E+02  5.12012852E+01  7.51753109E-01  7.42740914E+00
------------------------------------------------------------------------------------------------
  Sum                            5.80286813E+03  1.00174269E+03 -2.35266251E-11  1.95999992E+02
```

critic2 took 8.2 s, reading the grids included, with 16 threads (Intel(R) Xeon(R) Processor).

Then they were found with those settings in the hybrid HSE06.

```
       N       E                     dE             d eps       ncg     rms          rms(c)
DAV:   1    -0.590902532733E+02   -0.59090E+02   -0.34176E+00   420   0.332E+01    0.125E+00
DAV:   2    -0.591271904938E+02   -0.36937E-01   -0.42023E-01   420   0.390E+00    0.928E-01
DAV:   3    -0.591179930949E+02    0.91974E-02   -0.28399E-02   300   0.240E+00    0.598E-01
DAV:   4    -0.591158926519E+02    0.21004E-02   -0.83034E-03   420   0.935E-01    0.406E-01
DAV:   5    -0.591152256338E+02    0.66702E-03   -0.14220E-03   300   0.246E-01    0.289E-01
DAV:   6    -0.591149492297E+02    0.27640E-03   -0.50006E-04   300   0.107E-01    0.211E-01
DAV:   7    -0.591148421831E+02    0.10705E-03   -0.27383E-04   300   0.681E-02    0.155E-01
DAV:   8    -0.591147951188E+02    0.47064E-04   -0.97904E-05   300   0.996E-02    0.115E-01
DAV:   9    -0.591147775296E+02    0.17589E-04   -0.67590E-05   300   0.363E-02    0.852E-02
DAV:  10    -0.591147712852E+02    0.62445E-05   -0.26573E-05   300   0.581E-02    0.637E-02
DAV:  11    -0.591147702892E+02    0.99599E-06   -0.15586E-05   300   0.253E-02    0.476E-02
DAV:  12    -0.591147716195E+02   -0.13304E-05   -0.10219E-05   300   0.349E-02    0.357E-02
DAV:  13    -0.591147736108E+02   -0.19912E-05   -0.68132E-06   300   0.218E-02    0.267E-02
DAV:  14    -0.591147757300E+02   -0.21192E-05   -0.52919E-06   300   0.232E-02
   1 F= -.59114776E+02 E0= -.59114776E+02  d E =-.363371E-11
```

```
* Integrated atomic properties
# Integrable properties 1 to 4
# Id   cp   ncp   Name  Z   mult     Volume            Pop             Lap          electrons
  1    1    1      H    1   --   8.63298573E+01  1.38644025E+00 -1.69722789E-01  1.38507178E+00
  2    2    1      H    1   --   8.63298851E+01  1.38644047E+00 -1.69729477E-01  1.38507263E+00
  3    3    2      Zn   30  --   1.09693984E+02  2.78653826E+01  1.12067726E+00  1.11590764E+01
  4    4    3      Zn   30  --   1.09692018E+02  2.78870142E+01  1.15424527E+00  1.11590421E+01
  5    5    4      Zn   30  --   1.01939975E+02  2.87490832E+01  5.46802820E-01  1.11516924E+01
  6    6    5      Zn   30  --   1.01960327E+02  2.97545691E+01  6.05844172E-01  1.11517193E+01
  7    7    4      Zn   30  --   1.01939961E+02  2.87490849E+01  5.46804488E-01  1.11516931E+01
  8    8    3      Zn   30  --   1.09692014E+02  2.78870135E+01  1.15424714E+00  1.11590419E+01
  9    9    5      Zn   30  --   1.01960320E+02  2.97545686E+01  6.05844669E-01  1.11517191E+01
  10   10   2      Zn   30  --   1.09693850E+02  2.78653776E+01  1.12068333E+00  1.11590751E+01
  11   11   6      I    53  --   3.30814529E+02  6.24482509E+01 -1.95255862E+00  7.43453498E+00
  12   12   7      I    53  --   3.55617621E+02  5.11628932E+01  6.53073217E-01  7.43736007E+00
  13   13   8      I    53  --   3.38551575E+02  5.41229462E+01  1.23773972E-01  7.41796283E+00
  14   14   9      I    53  --   3.30788271E+02  6.28627243E+01 -1.99157042E+00  7.43445946E+00
  15   15   10     I    53  --   3.40250046E+02  5.16881826E+01 -1.87948718E-01  7.41596907E+00
  16   16   11     I    53  --   3.55573934E+02  5.12111134E+01  6.09094766E-01  7.43727938E+00
  17   17   9      I    53  --   3.30788291E+02  6.28627244E+01 -1.99156824E+00  7.43445943E+00
  18   18   12     I    53  --   3.40222000E+02  5.17326514E+01 -5.11713832E-01  7.41582820E+00
  19   19   6      I    53  --   3.30814530E+02  6.24482498E+01 -1.95255531E+00  7.43453583E+00
  20   20   7      I    53  --   3.55617594E+02  5.11628934E+01  6.53072142E-01  7.43735893E+00
  21   21   10     I    53  --   3.40250013E+02  5.16881825E+01 -1.87954259E-01  7.41596893E+00
  22   22   12     I    53  --   3.40222024E+02  5.17326512E+01 -5.11716945E-01  7.41582865E+00
  23   23   8      I    53  --   3.38551588E+02  5.41229455E+01  1.23781381E-01  7.41796282E+00
  24   24   11     I    53  --   3.55573927E+02  5.12111130E+01  6.09093982E-01  7.43727998E+00
------------------------------------------------------------------------------------------------
  Sum                            5.80286813E+03  1.00174250E+03 -1.63900005E-11  1.95999992E+02
```

The error bar is the root of the sum of the squares of the two changes in each element's mean. It covers the settings and the choice between these two functionals, and not the choice of how to divide space.

| Element | First run (e) | Lighter settings (e) | HSE06 (e) | ± |
| --- | --- | --- | --- | --- |
| Zn | +0.800 | +0.826 | +0.845 | 0.032 |
| H | -0.391 | -0.379 | -0.385 | 0.013 |
| I | -0.401 | -0.418 | -0.428 | 0.019 |

Hirshfeld's rule divides space otherwise. It shares the density at each point among the atoms in proportion to their free, neutral densities, and usually gives smaller charges. Here it was applied to the smooth valence density of the first run.

```
* Integrated atomic properties
# Integrable properties 1 to 4
# Id   cp   ncp   Name  Z   mult     Volume            Pop             Lap          electrons
  1    1    1      H    1   --   6.10230150E+01  1.14402328E+00  5.04685009E-01  1.13581613E+00
  2    2    1      H    1   --   6.10230150E+01  1.14402328E+00  5.04685009E-01  1.13581613E+00
  3    3    2      Zn   30  --   1.68233934E+02  2.89975474E+01 -1.14105786E-01  1.17493558E+01
  4    4    3      Zn   30  --   1.68244797E+02  2.89677296E+01 -1.13773008E-01  1.17493473E+01
  5    5    4      Zn   30  --   1.56816274E+02  2.90290106E+01  1.02564783E-01  1.17573988E+01
  6    6    5      Zn   30  --   1.56823785E+02  2.92346754E+01  1.01269098E-01  1.17573869E+01
  7    7    4      Zn   30  --   1.56816274E+02  2.90290106E+01  1.02564783E-01  1.17573988E+01
  8    8    3      Zn   30  --   1.68244797E+02  2.89677296E+01 -1.13773008E-01  1.17493473E+01
  9    9    5      Zn   30  --   1.56823785E+02  2.92346754E+01  1.01269098E-01  1.17573869E+01
  10   10   2      Zn   30  --   1.68233934E+02  2.89975474E+01 -1.14105786E-01  1.17493558E+01
  11   11   6      I    53  --   3.05084630E+02  5.53216141E+01 -7.23465168E-02  7.12162109E+00
  12   12   7      I    53  --   3.23292217E+02  5.14554397E+01 -7.71325115E-02  7.12455173E+00
  13   13   8      I    53  --   3.09129242E+02  5.57342305E+01 -4.49211803E-02  7.12285081E+00
  14   14   9      I    53  --   3.05051345E+02  5.54590175E+01 -7.20847937E-02  7.12156175E+00
  15   15   10     I    53  --   3.12260473E+02  5.14276034E+01 -6.83489276E-02  7.11786674E+00
  16   16   11     I    53  --   3.23249400E+02  5.14718435E+01 -7.73434127E-02  7.12450473E+00
  17   17   9      I    53  --   3.05051345E+02  5.54590175E+01 -7.20847938E-02  7.12156175E+00
  18   18   12     I    53  --   3.12224955E+02  5.14672389E+01 -6.84627541E-02  7.11773666E+00
  19   19   6      I    53  --   3.05084630E+02  5.53216141E+01 -7.23465167E-02  7.12162109E+00
  20   20   7      I    53  --   3.23292217E+02  5.14554397E+01 -7.71325114E-02  7.12455173E+00
  21   21   10     I    53  --   3.12260473E+02  5.14276034E+01 -6.83489277E-02  7.11786674E+00
  22   22   12     I    53  --   3.12224955E+02  5.14672389E+01 -6.84627541E-02  7.11773666E+00
  23   23   8      I    53  --   3.09129242E+02  5.57342305E+01 -4.49211803E-02  7.12285081E+00
  24   24   11     I    53  --   3.23249400E+02  5.14718435E+01 -7.73434127E-02  7.12450473E+00
------------------------------------------------------------------------------------------------
  Sum                            5.80286813E+03  9.79419948E+02 -3.65154948E-10  1.95999997E+02
```

critic2 took 14.5 s, reading the grids included, with 16 threads (Intel(R) Xeon(R) Processor).

| Element | Valence | Mean N | Hirshfeld charge (e) | Bader charge (e) |
| --- | --- | --- | --- | --- |
| Zn | 12 | 11.753 | +0.247 | +0.800 |
| H | 1 | 1.136 | -0.136 | -0.391 |
| I | 7 | 7.122 | -0.122 | -0.401 |

The nominal charges are oxidation states that were assumed with the composition, and not calculated, so they need not be this structure's. Against them the mean Bader charges are Zn +0.80 for +2 (40%), H -0.39 for -1 (39%) and I -0.40 for -1 (40%).

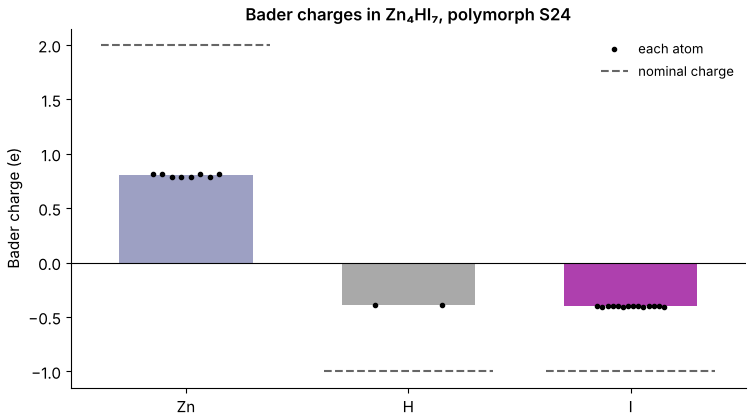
The Bader charge of each atom (dots) and each element's mean (bars), with the assumed nominal charges (dashed).

Neighbours are pairs with no third atom in the sphere that they span, and within 1.2 times either atom's nearest distance, with each distance scaled by the two covalent radii. A contact with under a fifth of the density of the densest one between the same elements is left out, as is one whose line dips twice. Along each pair's straight line the density of all electrons was interpolated, and its least value found. That lies close to the bond critical point of an unbent bond. It is low where closed shells touch, and higher where electrons are shared. Its place divides the distance into two radii.

| Pair | Distance (Å) | In the cell | Least density (e/Å³) | First radius (Å) | Second radius (Å) |
| --- | --- | --- | --- | --- | --- |
| Zn1–H | 1.655 | 2 | 0.579 | 1.01 | 0.65 |
| Zn1–H | 1.656 | 2 | 0.579 | 1.01 | 0.65 |
| Zn2–I3 | 2.601 | 2 | 0.392 | 1.12 | 1.48 |
| Zn2–I3 | 2.602 | 2 | 0.392 | 1.12 | 1.48 |
| Zn2–I4 | 2.607 | 2 | 0.388 | 1.12 | 1.49 |
| Zn2–I4 | 2.608 | 2 | 0.388 | 1.12 | 1.49 |
| Zn2–I1 | 2.612 | 4 | 0.385 | 1.12 | 1.49 |
| Zn2–I2 | 2.614 | 2 | 0.382 | 1.12 | 1.49 |
| Zn2–I2 | 2.615 | 2 | 0.382 | 1.12 | 1.49 |
| Zn1–I4 | 2.620 | 4 | 0.379 | 1.13 | 1.49 |
| Zn1–I2 | 2.626 | 4 | 0.373 | 1.13 | 1.50 |
| Zn1–I1 | 2.628 | 2 | 0.374 | 1.13 | 1.50 |
| Zn1–I1 | 2.629 | 2 | 0.374 | 1.13 | 1.50 |

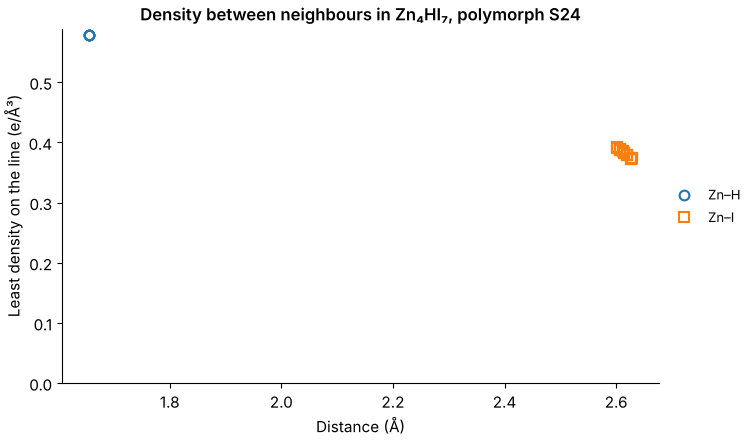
The least electron density on the straight line between each pair of neighbours, against their distance.

This is the density in e/Å³ along the densest contact of each pair of elements, against the share of the way from the first atom to the second.

| Share | Zn–H, 1.66 Å | Zn–I, 2.60 Å |
| --- | --- | --- |
| 0.15 | 55.9 | 20.7 |
| 0.20 | 33.4 | 6.53 |
| 0.25 | 16.8 | 2.2 |
| 0.30 | 8.03 | 0.919 |
| 0.35 | 3.9 | 0.521 |
| 0.40 | 2.03 | 0.406 |
| 0.45 | 1.18 | 0.398 |
| 0.50 | 0.797 | 0.452 |
| 0.55 | 0.632 | 0.554 |
| 0.60 | 0.581 | 0.716 |
| 0.65 | 0.594 | 0.981 |
| 0.70 | 0.663 | 1.56 |
| 0.75 | 0.789 | 3.44 |
| 0.80 | 0.972 | 10.1 |
| 0.85 | 1.23 | 27.7 |

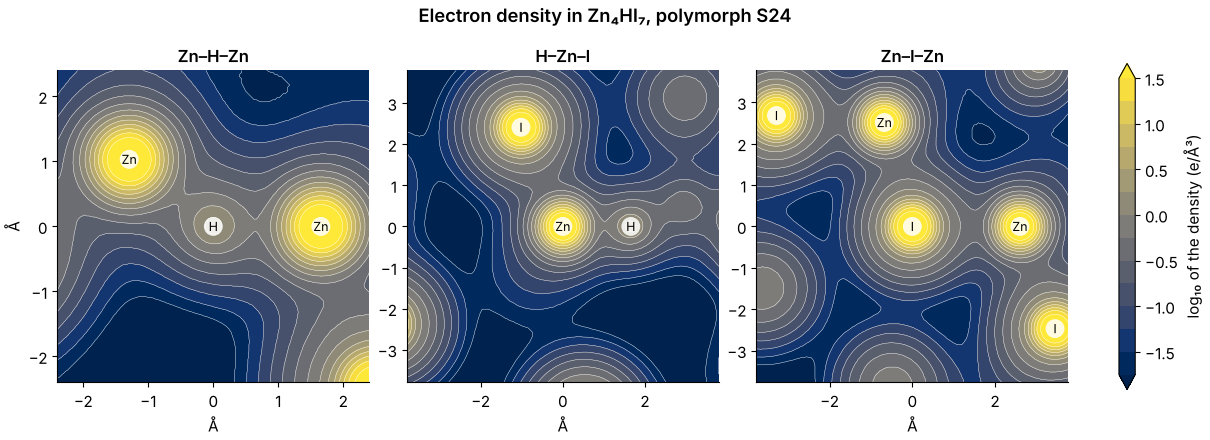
The density of all electrons in planes through Zn–H–Zn, H–Zn–I and Zn–I–Zn, with contours a quarter of a decade apart. Atoms within 0.35 Å of a plane are labelled.

The electron localisation function, ELF, is near 1 where electrons pair, 0.5 in a uniform gas, and near 0 between closed shells. It was found from the smooth valence orbitals on a grid of 50×50×80 points, so it is only qualitative near a nucleus, and means nothing inside the cores. These are its values along the same lines.

| Share | Zn–H | Zn–I |
| --- | --- | --- |
| 0.25 | 0.02 | 0.13 |
| 0.30 | 0.04 | 0.18 |
| 0.35 | 0.10 | 0.19 |
| 0.40 | 0.15 | 0.24 |
| 0.45 | 0.21 | 0.46 |
| 0.50 | 0.24 | 0.70 |
| 0.55 | 0.28 | 0.82 |
| 0.60 | 0.38 | 0.86 |
| 0.65 | 0.58 | 0.86 |
| 0.70 | 0.81 | 0.84 |
| 0.75 | 0.94 | 0.79 |

| Pair | Mean ELF where the density is least |
| --- | --- |
| Zn–H | 0.41 |
| Zn–I | 0.35 |

Its maxima above 0.6 that lie over 0.45 Å from every nucleus mark bonding pairs, lone pairs, or the closed outer shell of an anion or a cation. One this close to a heavy atom can lie inside its core. In a void with almost no density the function is unreliable. Those over 0.5 Å beyond the nearest atom's covalent radius aren't listed. This is the highest beside each site.

| Nearest site | ELF | Fractional position | Distance (Å) | Next nearest | Its distance (Å) |
| --- | --- | --- | --- | --- | --- |
| I1 | 0.92 | 0.860 0.200 0.512 | 0.98 | Zn2 | 3.00 |
| I3 | 0.92 | 0.880 0.000 0.700 | 0.98 | Zn2 | 2.96 |
| I4 | 0.92 | 0.400 0.920 0.262 | 1.00 | Zn2 | 3.00 |
| I2 | 0.92 | 0.640 0.580 0.950 | 0.98 | Zn2 | 2.93 |

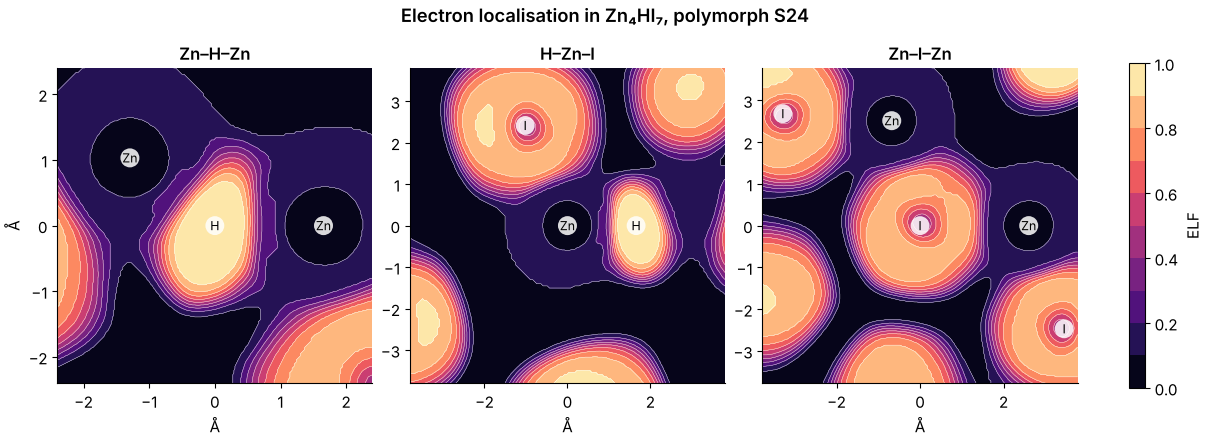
The electron localisation function of the valence electrons in planes through Zn–H–Zn, H–Zn–I and Zn–I–Zn. Atoms within 0.35 Å of a plane are labelled, and values inside their cores mean nothing. Any specks or ragged edges where the density is low are numerical noise.

VASP averages an electron's electrostatic energy in the smooth density over a small sphere round each nucleus. Between atoms of one element, a lower energy tends to bind the core electrons more tightly. It isn't a core level, which also feels exchange and correlation, and the true shape of the atom's own shells inside its sphere. So calculated core levels can split by more or less. These are VASP's values in eV, with the atoms in order of atomic number.

```
 average (electrostatic) potential at core
       1 -33.9641       2 -33.9641       3 -72.1313       4 -72.1317       5 -72.1496
       6 -72.1497       7 -72.1496       8 -72.1317       9 -72.1497      10 -72.1313
      11 -98.7109      12 -98.7109      13 -98.7478      14 -98.7116      15 -98.7345
      16 -98.7107      17 -98.7116      18 -98.7356      19 -98.7109      20 -98.7109
      21 -98.7345      22 -98.7356      23 -98.7478      24 -98.7107
```

| Site | Energy at the core (eV) | Below the element's mean (eV) | Madelung potential of the Bader charges (V) | Of the nominal charges (V) |
| --- | --- | --- | --- | --- |
| Zn1 | -72.131 | -0.01 | -6.08 | -15.18 |
| Zn2 | -72.150 | +0.01 | -5.48 | -13.81 |
| H | -33.964 | 0.00 | +8.18 | +20.37 |
| I1 | -98.711 | -0.01 | +3.58 | +8.94 |
| I2 | -98.711 | -0.01 | +3.41 | +8.44 |
| I3 | -98.748 | +0.02 | +3.73 | +9.46 |
| I4 | -98.735 | +0.01 | +3.50 | +8.73 |

The Madelung potentials are Ewald sums over point charges at the other nuclei. A higher one binds electrons more tightly, but it leaves out the atom's own charge and the shapes of its neighbours, so it need not follow small shifts. Their energy, E = ½ Σ qV, is -1.32 eV per atom with the Bader charges and -8.25 with the nominal ones.
